# The orderings of Lu6GeAu on framework F3

Lu6GeAu is treated as an alloy, with no charges. This lists ways in which its elements can be arranged on one framework, each relaxed, atoms and cell together. These energies come from a learned interatomic potential, not from DFT, and are for static structures at zero pressure.

Framework F3 was taken from state S37. In its cell of 32 atoms, Ge and Au share sites, which gives 70 arrangements. With the shared sites taken as alike it has space group C2, and 2 symmetry operations map the cell on itself. Symmetry leaves 38 distinct ones, and all were relaxed.

The mean cell, in Å and degrees: a 8.793, b 8.806, c 11.738, α 70.5, β 109.5, γ 96.1
Its other atoms, in fractional coordinates:
Lu 0.307 0.526 0.068
Lu 0.695 0.473 0.178
Lu 0.526 0.694 0.836
Lu 0.473 0.307 0.919
Lu 0.110 0.169 0.972
Lu 0.890 0.830 0.003
Lu 0.170 0.890 0.831
Lu 0.830 0.109 0.192
Lu 0.104 0.544 0.762
Lu 0.895 0.454 0.982
Lu 0.544 0.896 0.041
Lu 0.456 0.105 0.217
Lu 0.306 0.526 0.568
Lu 0.694 0.475 0.677
Lu 0.527 0.693 0.336
Lu 0.475 0.307 0.420
Lu 0.109 0.170 0.472
Lu 0.890 0.830 0.503
Lu 0.170 0.890 0.332
Lu 0.829 0.111 0.690
Lu 0.106 0.545 0.261
Lu 0.896 0.456 0.481
Lu 0.544 0.895 0.541
Lu 0.455 0.105 0.716
The shared sites:
1 0.160 0.246 0.219
2 0.840 0.755 0.762
3 0.245 0.840 0.611
4 0.755 0.160 0.409
5 0.159 0.245 0.718
6 0.840 0.754 0.261
7 0.245 0.840 0.111
8 0.754 0.160 0.908

Each line gives the elements on the shared sites in that order, the space group before relaxing if it isn't P1, the number of arrangements that symmetry makes the same as this one, the relaxed volume in Å³/atom, and the energy in meV per atom above the lowest state of Lu6GeAu that the search found. 

Ge Au Ge Ge Ge Au Au Au, ×2, 25.23, +12.9
Au Au Ge Ge Au Ge Au Ge, ×2, 25.23, +10.3
Ge Au Au Ge Au Ge Au Ge, ×2, 25.22, +13.4
Au Au Ge Ge Au Au Ge Ge, C2, ×1, 25.23, +4.3
Ge Au Au Ge Au Au Ge Ge, ×2, 25.22, +11.8
Ge Ge Ge Ge Au Au Au Au, ×2, 25.20, +15.0
Ge Au Au Au Au Ge Ge Ge, ×2, 25.20, +15.2
Ge Ge Ge Au Au Ge Au Au, ×2, 25.23, +10.8
Ge Au Ge Au Ge Au Ge Au, ×1, 25.21, +12.1
Ge Ge Ge Au Au Au Ge Au, ×2, 25.22, +13.7
Ge Au Ge Au Ge Ge Au Au, ×2, 25.23, +11.0
Ge Au Ge Au Ge Au Au Ge, ×2, 25.22, +14.0
Ge Ge Au Au Ge Ge Au Au, C2, ×1, 25.23, +4.3
Ge Ge Ge Au Au Au Au Ge, ×2, 25.21, +16.5
Ge Au Au Ge Au Ge Ge Au, ×2, 25.21, +17.1
Ge Ge Au Ge Ge Au Au Au, ×2, 25.22, +10.7
Au Au Ge Ge Au Ge Ge Au, ×2, 25.23, +11.8
Au Ge Au Ge Au Ge Au Ge, ×1, 25.22, +12.1
Ge Ge Au Au Au Au Ge Ge, ×2, 25.21, +15.4
Au Ge Ge Au Au Ge Au Ge, ×2, 25.22, +14.1
Ge Ge Ge Au Ge Au Au Au, ×2, 25.22, +11.9
Ge Au Ge Au Au Ge Ge Au, ×2, 25.22, +13.5
Ge Ge Au Au Au Ge Au Ge, ×2, 25.22, +11.1
Ge Au Ge Ge Au Au Ge Au, ×2, 25.23, +11.2
Ge Ge Au Ge Au Au Au Ge, ×2, 25.22, +13.7
Au Ge Ge Ge Au Au Au Ge, ×2, 25.22, +11.1
Ge Au Ge Ge Au Ge Au Au, ×2, 25.21, +15.6
Ge Au Au Ge Ge Au Au Ge, ×1, 25.22, +12.1
Au Ge Ge Ge Au Au Ge Au, ×2, 25.22, +10.8
Ge Au Au Ge Ge Ge Au Au, ×2, 25.23, +11.2
Ge Ge Au Ge Au Au Ge Au, ×2, 25.21, +16.0
Ge Au Ge Ge Au Au Au Ge, ×2, 25.23, +10.9
Au Ge Ge Ge Au Ge Au Au, ×2, 25.22, +13.5
Ge Ge Au Ge Au Ge Au Au, ×2, 25.23, +12.0
Ge Au Ge Au Au Au Ge Ge, ×2, 25.23, +10.5
Ge Ge Au Au Au Ge Ge Au, ×2, 25.23, +11.2
Ge Au Ge Au Au Ge Au Ge, ×2, 25.20, +14.3
Au Ge Ge Au Au Ge Ge Au, ×1, 25.22, +12.1

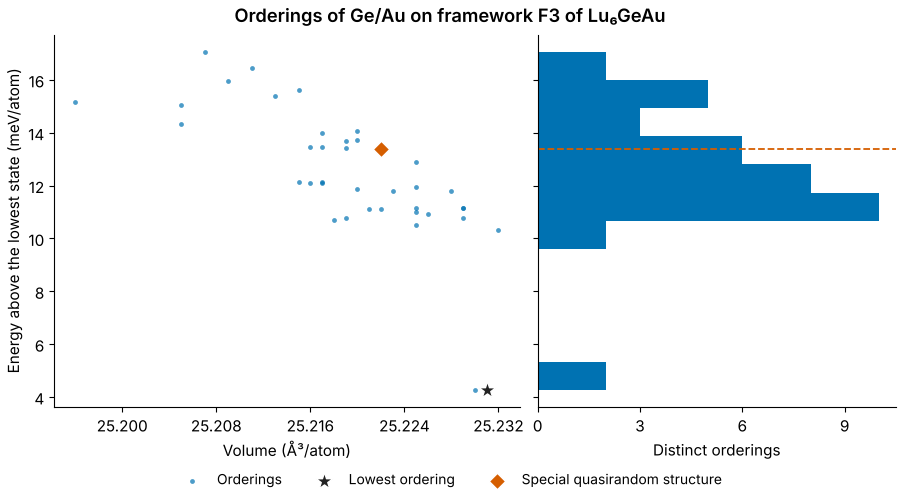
The 38 distinct orderings of Ge/Au in the 32-atom cell of framework F3 lie from +4.3 to +17.1 meV/atom once relaxed. The special quasirandom structure lies at +13.4. The mean over all arrangements is +12.6.
